# Charges and bonding: Y2Ta2Po, polymorph S1

Y2Ta2Po is treated as an alloy, with no charges.

It is one ordered structure, in space group Cmcm.

Bader's analysis divides space at the surfaces across which the electron density has no gradient, so that each nucleus has a basin. The basins were found in the density of all electrons, rebuilt from the projector-augmented waves, with the weights of Yu and Trinkle in critic2. The smooth valence density was then added up in them, since a grid can't resolve the cusps at the nuclei.

The cell has 10 atoms, and these vectors in Å, which fix the axes x, y and z and all fractional coordinates: a₁ = (4.1913, 0.0000, 0.0000); a₂ = (0.0000, 0.0000, 6.0185); a₃ = (2.0957, -10.4572, 0.0000). The density is that of r²SCAN+rVV10 in VASP at 600 eV, on an 8×6×3 mesh of k-points, and is tabulated on a grid of 72×108×180 points.

```
       N       E                     dE             d eps       ncg     rms          rms(c)
DAV:   1    -0.406303694261E+03   -0.40630E+03   -0.18968E+01 10984   0.177E+01    0.852E+01
DAV:   2    -0.405193083627E+03    0.11106E+01   -0.42502E+01 11608   0.134E+01    0.575E+01
DAV:   3    -0.407665439575E+03   -0.24724E+01   -0.42886E+01 11256   0.132E+01    0.222E+01
DAV:   4    -0.403869234580E+03    0.37962E+01   -0.35423E+01 11616   0.109E+01    0.748E+00
DAV:   5    -0.404014590725E+03   -0.14536E+00   -0.21195E+00 12440   0.455E+00    0.544E+00
DAV:   6    -0.404037981436E+03   -0.23391E-01   -0.10924E-01 12608   0.130E+00    0.464E+00
DAV:   7    -0.404039091865E+03   -0.11104E-02   -0.71611E-03 13000   0.310E-01    0.449E+00
DAV:   8    -0.404037748352E+03    0.13435E-02   -0.17523E-03 12312   0.142E-01    0.362E+00
DAV:   9    -0.404033297553E+03    0.44508E-02   -0.15512E-02 10472   0.473E-01    0.151E+00
DAV:  10    -0.404033240373E+03    0.57181E-04   -0.10744E-02 12784   0.316E-01    0.107E+00
DAV:  11    -0.404033258304E+03   -0.17932E-04   -0.37169E-04 11176   0.871E-02    0.861E-01
DAV:  12    -0.404033004449E+03    0.25386E-03   -0.50327E-04 11016   0.814E-02    0.696E-01
DAV:  13    -0.404032922086E+03    0.82362E-04   -0.39405E-04 10032   0.822E-02    0.447E-01
DAV:  14    -0.404032855925E+03    0.66161E-04   -0.11628E-04 11904   0.399E-02    0.369E-01
DAV:  15    -0.404032819115E+03    0.36810E-04   -0.83450E-05 10080   0.309E-02    0.273E-01
DAV:  16    -0.404032807660E+03    0.11454E-04   -0.10137E-04  9576   0.373E-02    0.176E-01
DAV:  17    -0.404032815475E+03   -0.78144E-05   -0.89812E-05 10224   0.311E-02    0.121E-01
DAV:  18    -0.404032819816E+03   -0.43413E-05   -0.13255E-05  7768   0.182E-02    0.119E-01
DAV:  19    -0.404032817267E+03    0.25492E-05   -0.20880E-06  5208   0.152E-02
   1 F= -.40403282E+03 E0= -.40400879E+03  d E =-.480573E-01
```

This is critic2's table, with the atoms in order of atomic number. Volumes are in bohr³, each of 0.14818 Å³. The last column has the valence electrons in each basin, and the columns cp, ncp and mult, which label the sites, aren't used. Nor are Pop and Lap, the sums of the whole density and its Laplacian, which the cusps spoil.

```
* Integrated atomic properties
# Integrable properties 1 to 4
# Id   cp   ncp   Name  Z   mult     Volume            Pop             Lap          electrons
  1    1    1      Y    39  --   1.18041234E+02  3.84254882E+01  7.39029420E+01  9.44433375E+00
  2    2    1      Y    39  --   1.18041234E+02  3.84254882E+01  7.39029418E+01  9.44433375E+00
  3    3    2      Y    39  --   1.24805741E+02  3.66333926E+01  1.65962354E+01  9.46044103E+00
  4    4    2      Y    39  --   1.24805741E+02  3.66333926E+01  1.65962343E+01  9.46044103E+00
  5    5    3      Ta   73  --   1.73103201E+02  1.67415873E+03 -1.97972319E-01  1.36359452E+01
  6    6    3      Ta   73  --   1.73103201E+02  1.67415873E+03 -1.97969798E-01  1.36359452E+01
  7    7    4      Ta   73  --   1.97372764E+02  2.74120444E+02 -4.86064249E+01  1.41564164E+01
  8    8    4      Ta   73  --   1.97372764E+02  2.74120444E+02 -4.86064311E+01  1.41564164E+01
  9    9    5      Po   84  --   2.76754155E+02  9.67763958E+01 -4.16947775E+01  1.93028636E+01
  10   10   5      Po   84  --   2.76754155E+02  9.67763958E+01 -4.16947778E+01  1.93028636E+01
------------------------------------------------------------------------------------------------
  Sum                            1.78015419E+03  4.24022891E+03 -2.58732200E-08  1.32000000E+02
```

critic2 took 3.4 s, reading the grids included, with 16 threads (AMD EPYC).

The basins hold 132.000 of the cell's 132 valence electrons, and fill 263.79 of its 263.79 Å³. An atom's charge is the valence count that the calculation gives it, less the electrons N in its basin. Its radius is that of a sphere of the basin's volume.

| Site | Atoms | Fractional position | Valence | N | Charge (e) | Volume (Å³) | Radius (Å) |
| --- | --- | --- | --- | --- | --- | --- | --- |
| Y1 | 2 | 0.108 0.750 0.785 | 11 | 9.444 | +1.556 | 17.49 | 1.61 |
| Y2 | 2 | 0.658 0.250 0.684 | 11 | 9.460 | +1.540 | 18.49 | 1.64 |
| Ta1 | 2 | 0.500 0.500 0.000 | 13 | 13.636 | -0.636 | 25.65 | 1.83 |
| Ta2 | 2 | 0.958 0.750 0.083 | 13 | 14.156 | -1.156 | 29.25 | 1.91 |
| Po | 2 | 0.281 0.250 0.439 | 18 | 19.303 | -1.303 | 41.01 | 2.14 |

For an error bar the charges were found again in r²SCAN with lighter settings: 500 eV, a 6×4×3 mesh, a grid of 60×90×150 points and no rVV10.

```
* Integrated atomic properties
# Integrable properties 1 to 4
# Id   cp   ncp   Name  Z   mult     Volume            Pop             Lap          electrons
  1    1    1      Y    39  --   1.17905991E+02  3.58115362E+01  2.42211604E+00  9.44093085E+00
  2    2    1      Y    39  --   1.17905991E+02  3.58115362E+01  2.42211603E+00  9.44093085E+00
  3    3    2      Y    39  --   1.24639479E+02  3.58200436E+01  1.38927816E+01  9.45736452E+00
  4    4    2      Y    39  --   1.24639479E+02  3.58200436E+01  1.38927862E+01  9.45736452E+00
  5    5    3      Ta   73  --   1.73168731E+02  2.84417867E+03  7.09596455E+00  1.36335548E+01
  6    6    3      Ta   73  --   1.73168731E+02  2.84417867E+03  7.09596587E+00  1.36335548E+01
  7    7    4      Ta   73  --   1.97420505E+02  6.73514723E+01 -3.35862403E+01  1.41618499E+01
  8    8    4      Ta   73  --   1.97420505E+02  6.73514723E+01 -3.35862437E+01  1.41618499E+01
  9    9    5      Po   84  --   2.76942388E+02  8.04193882E+01  1.01753775E+01  1.93062992E+01
  10   10   5      Po   84  --   2.76942388E+02  8.04193882E+01  1.01753763E+01  1.93062992E+01
------------------------------------------------------------------------------------------------
  Sum                            1.78015419E+03  6.12716223E+03 -2.70275784E-08  1.31999999E+02
```

critic2 took 2.1 s, reading the grids included, with 16 threads (AMD EPYC).

The error bar is the size of the change in each element's mean. It covers the settings, but neither the functional nor the choice of how to divide space.

| Element | First run (e) | Lighter settings (e) | ± |
| --- | --- | --- | --- |
| Y | +1.548 | +1.551 | 0.003 |
| Ta | -0.896 | -0.898 | 0.002 |
| Po | -1.303 | -1.306 | 0.003 |

Hirshfeld's rule divides space otherwise. It shares the density at each point among the atoms in proportion to their free, neutral densities, and usually gives smaller charges. Here it was applied to the smooth valence density of the first run.

```
* Integrated atomic properties
# Integrable properties 1 to 4
# Id   cp   ncp   Name  Z   mult     Volume            Pop             Lap          electrons
  1    1    1      Y    39  --   1.87951598E+02  3.98478769E+01  3.76921264E+00  1.08385708E+01
  2    2    1      Y    39  --   1.87951598E+02  3.98478769E+01  3.76921264E+00  1.08385708E+01
  3    3    2      Y    39  --   2.01919561E+02  3.80288160E+01  2.26187698E+00  1.08351705E+01
  4    4    2      Y    39  --   2.01919561E+02  3.80288160E+01  2.26187698E+00  1.08351705E+01
  5    5    3      Ta   73  --   1.45523751E+02  1.67358713E+03 -9.14128584E+00  1.30788031E+01
  6    6    3      Ta   73  --   1.45523751E+02  1.67358713E+03 -9.14128583E+00  1.30788031E+01
  7    7    4      Ta   73  --   1.48225769E+02  2.73093554E+02  4.61110386E+00  1.31499007E+01
  8    8    4      Ta   73  --   1.48225769E+02  2.73093554E+02  4.61110385E+00  1.31499007E+01
  9    9    5      Po   84  --   2.06456416E+02  9.55570742E+01 -1.50090800E+00  1.80975549E+01
  10   10   5      Po   84  --   2.06456416E+02  9.55570742E+01 -1.50090801E+00  1.80975549E+01
------------------------------------------------------------------------------------------------
  Sum                            1.78015419E+03  4.24022891E+03 -7.22690242E-07  1.32000000E+02
```

critic2 took 11.4 s, reading the grids included, with 16 threads (AMD EPYC).

| Element | Valence | Mean N | Hirshfeld charge (e) | Bader charge (e) |
| --- | --- | --- | --- | --- |
| Y | 11 | 10.837 | +0.163 | +1.548 |
| Ta | 13 | 13.114 | -0.114 | -0.896 |
| Po | 18 | 18.098 | -0.098 | -1.303 |

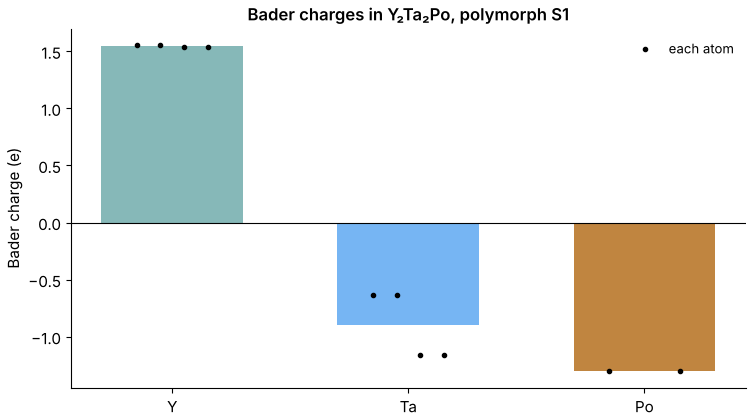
The Bader charge of each atom (dots) and each element's mean (bars).

Neighbours are pairs with no third atom in the sphere that they span, and within 1.2 times either atom's nearest distance, with each distance scaled by the two covalent radii. A contact with under a fifth of the density of the densest one between the same elements is left out, as is one whose line dips twice. Along each pair's straight line the density of all electrons was interpolated, and its least value found. That lies close to the bond critical point of an unbent bond. It is low where closed shells touch, and higher where electrons are shared. Its place divides the distance into two radii.

| Pair | Distance (Å) | In the cell | Least density (e/Å³) | First radius (Å) | Second radius (Å) |
| --- | --- | --- | --- | --- | --- |
| Ta1–Ta2 | 2.722 | 8 | 0.384 | 1.36 | 1.36 |
| Ta1–Ta1 | 3.009 | 2 | 0.286 | 1.50 | 1.50 |
| Y1–Po | 3.138 | 4 | 0.195 | 1.41 | 1.73 |
| Y2–Po | 3.273 | 4 | 0.165 | 1.44 | 1.83 |
| Y2–Po | 3.317 | 4 | 0.143 | 1.46 | 1.86 |
| Y1–Ta2 | 3.119 | 2 | 0.175 | 1.47 | 1.65 |
| Y2–Ta2 | 3.210 | 4 | 0.156 | 1.51 | 1.70 |
| Y1–Ta2 | 3.312 | 4 | 0.150 | 1.52 | 1.79 |
| Y1–Ta1 | 3.424 | 8 | 0.150 | 1.54 | 1.88 |
| Y2–Ta1 | 3.627 | 4 | 0.136 | 1.56 | 2.07 |
| Y1–Y2 | 3.814 | 8 | 0.080 | 1.91 | 1.91 |

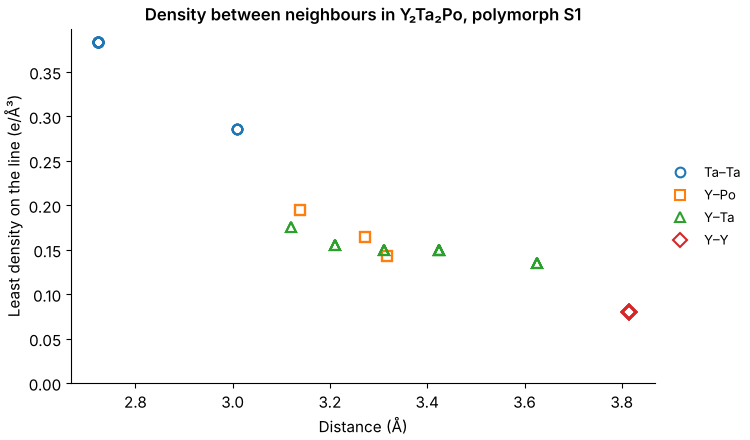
The least electron density on the straight line between each pair of neighbours, against their distance.

This is the density in e/Å³ along the densest contact of each pair of elements, against the share of the way from the first atom to the second.

| Share | Ta–Ta, 2.72 Å | Y–Po, 3.14 Å | Y–Ta, 3.12 Å | Y–Y, 3.81 Å |
| --- | --- | --- | --- | --- |
| 0.15 | 24.4 | 6.26 | 6.37 | 3.92 |
| 0.20 | 8.43 | 3.21 | 3.19 | 1.77 |
| 0.25 | 3.76 | 1.64 | 1.61 | 0.676 |
| 0.30 | 1.74 | 0.765 | 0.736 | 0.261 |
| 0.35 | 0.889 | 0.373 | 0.355 | 0.129 |
| 0.40 | 0.548 | 0.228 | 0.216 | 0.0907 |
| 0.45 | 0.418 | 0.195 | 0.177 | 0.0815 |
| 0.50 | 0.384 | 0.22 | 0.18 | 0.0799 |
| 0.55 | 0.412 | 0.283 | 0.206 | 0.0816 |
| 0.60 | 0.534 | 0.394 | 0.266 | 0.0902 |
| 0.65 | 0.863 | 0.592 | 0.418 | 0.126 |
| 0.70 | 1.7 | 1 | 0.838 | 0.252 |
| 0.75 | 3.7 | 2.15 | 2.02 | 0.657 |
| 0.80 | 8.37 | 5.97 | 5.17 | 1.74 |
| 0.85 | 24.4 | 17.6 | 14.3 | 3.89 |

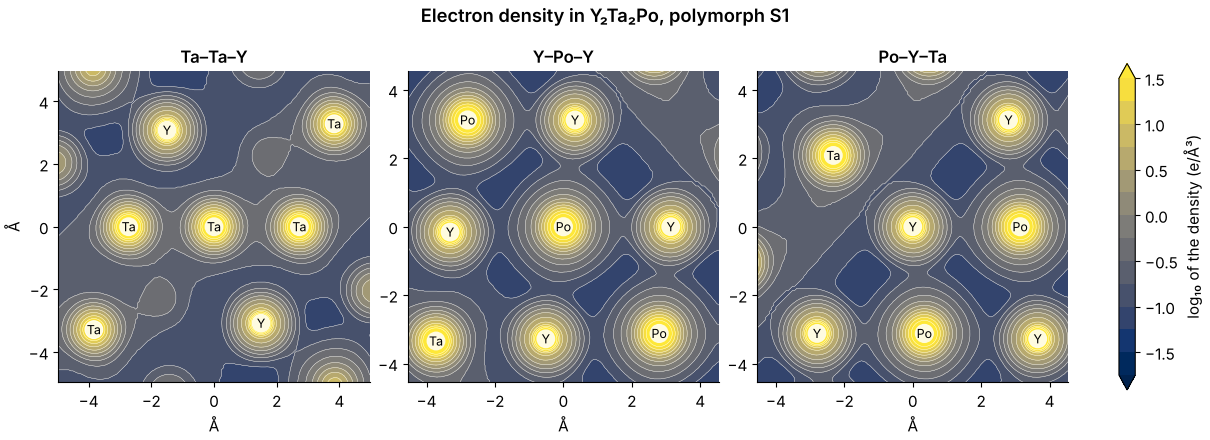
The density of all electrons in planes through Ta–Ta–Y, Y–Po–Y and Po–Y–Ta, with contours a quarter of a decade apart. Atoms within 0.35 Å of a plane are labelled.

The electron localisation function, ELF, is near 1 where electrons pair, 0.5 in a uniform gas, and near 0 between closed shells. It was found from the smooth valence orbitals on a grid of 28×36×64 points, so it is only qualitative near a nucleus, and means nothing inside the cores. These are its values along the same lines.

| Share | Ta–Ta | Y–Po | Y–Ta | Y–Y |
| --- | --- | --- | --- | --- |
| 0.25 | 0.77 | 0.67 | 0.61 | 0.51 |
| 0.30 | 0.58 | 0.55 | 0.42 | 0.22 |
| 0.35 | 0.37 | 0.30 | 0.20 | 0.08 |
| 0.40 | 0.28 | 0.14 | 0.10 | 0.09 |
| 0.45 | 0.28 | 0.19 | 0.12 | 0.17 |
| 0.50 | 0.30 | 0.42 | 0.18 | 0.22 |
| 0.55 | 0.27 | 0.60 | 0.19 | 0.17 |
| 0.60 | 0.25 | 0.59 | 0.16 | 0.09 |
| 0.65 | 0.33 | 0.55 | 0.17 | 0.07 |
| 0.70 | 0.55 | 0.56 | 0.34 | 0.19 |
| 0.75 | 0.75 | 0.44 | 0.63 | 0.49 |

| Pair | Mean ELF where the density is least |
| --- | --- |
| Ta–Ta | 0.31 |
| Y–Po | 0.17 |
| Y–Ta | 0.21 |
| Y–Y | 0.22 |

Its maxima above 0.6 that lie over 0.45 Å from every nucleus mark bonding pairs, lone pairs, or the closed outer shell of an anion or a cation. One this close to a heavy atom can lie inside its core. In a void with almost no density the function is unreliable. This is the highest beside each site.

| Nearest site | ELF | Fractional position | Distance (Å) | Next nearest | Its distance (Å) |
| --- | --- | --- | --- | --- | --- |
| Ta2 | 0.78 | 0.857 0.667 0.266 | 1.97 | Y2 | 2.18 |
| Y1 | 0.76 | 0.179 0.750 0.812 | 0.46 | Ta2 | 2.85 |
| Y2 | 0.75 | 0.357 0.694 0.281 | 0.49 | Ta2 | 2.96 |
| Po | 0.69 | 0.000 0.750 0.469 | 1.38 | Y2 | 1.95 |
| Ta1 | 0.66 | 0.786 0.028 0.828 | 1.99 | Ta2 | 2.06 |

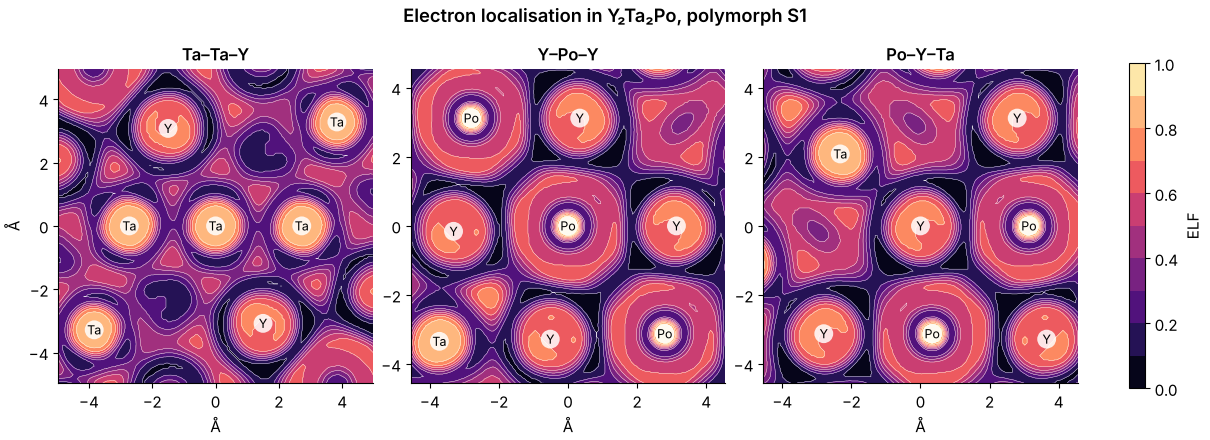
The electron localisation function of the valence electrons in planes through Ta–Ta–Y, Y–Po–Y and Po–Y–Ta. Atoms within 0.35 Å of a plane are labelled, and values inside their cores mean nothing. Any specks or ragged edges where the density is low are numerical noise.

VASP averages an electron's electrostatic energy in the smooth density over a small sphere round each nucleus. Between atoms of one element, a lower energy tends to bind the core electrons more tightly. It isn't a core level, which also feels exchange and correlation, and the true shape of the atom's own shells inside its sphere. So calculated core levels can split by more or less. These are VASP's values in eV, with the atoms in order of atomic number.

```
 average (electrostatic) potential at core
       1 -39.3649       2 -39.3649       3 -39.8152       4 -39.8152       5 -94.3099
       6 -94.3099       7 -94.2120       8 -94.2120       9 -63.0196      10 -63.0196
```

| Site | Energy at the core (eV) | Below the element's mean (eV) | Madelung potential of the Bader charges (V) |
| --- | --- | --- | --- |
| Y1 | -39.365 | -0.23 | -11.42 |
| Y2 | -39.815 | +0.23 | -9.49 |
| Ta1 | -94.310 | +0.05 | -1.70 |
| Ta2 | -94.212 | -0.05 | +4.24 |
| Po | -63.020 | 0.00 | +12.62 |

The Madelung potentials are Ewald sums over point charges at the other nuclei. A higher one binds electrons more tightly, but it leaves out the atom's own charge and the shapes of its neighbours, so it need not follow small shifts. Their energy, E = ½ Σ qV, is -5.26 eV per atom with the Bader charges.
